# Valence photoemission: BaTi4Ge8, polymorph S1 (part 2 of 2)

Calculated with VASP (r²SCAN).

BaTi4Ge8 is treated as an alloy, with no charges.

## BaGe2, a competing phase

In r²SCAN, on a 4×3×3 mesh, the highest filled level is at 3.3533 eV. The settings and the last cycles are below, and then, as a sample of VASP's projections, those of the highest filled band at the first k-point. The atoms are 16 Ge, 8 Ba, in that order.

```
ENCUT = 500
ISMEAR = 0
SIGMA = 0.03
METAGGA = R2SCAN
LORBIT = 1
RWIGS = 1.2 1.45

       N       E                     dE             d eps       ncg     rms          rms(c)
DAV:  10    -0.459242046837E+03   -0.55239E-04   -0.66737E-04  4792   0.160E-01    0.530E-01
DAV:  11    -0.459242046813E+03    0.24789E-07   -0.15462E-04  3552   0.172E-01
   1 F= -.45924205E+03 E0= -.45924205E+03  d E =-.162935E-25

band   152 # energy    3.13180677 # occ.  2.00000000
ion      s     py     pz     px    dxy    dyz    dz2    dxz  x2-y2  fy3x2   fxyz   fyz2    fz3   fxz2   fzx2    fx3    tot
    1  0.001  0.001  0.004  0.004  0.000  0.000  0.000  0.000  0.000  0.000  0.000  0.000  0.000  0.000  0.000  0.000  0.011
    2  0.001  0.001  0.004  0.004  0.000  0.000  0.000  0.000  0.000  0.000  0.000  0.000  0.000  0.000  0.000  0.000  0.011
    3  0.001  0.001  0.004  0.004  0.000  0.000  0.000  0.000  0.000  0.000  0.000  0.000  0.000  0.000  0.000  0.000  0.011
    4  0.001  0.001  0.004  0.004  0.000  0.000  0.000  0.000  0.000  0.000  0.000  0.000  0.000  0.000  0.000  0.000  0.011
    5  0.001  0.001  0.004  0.004  0.000  0.000  0.000  0.000  0.000  0.000  0.000  0.000  0.000  0.000  0.000  0.000  0.011
    6  0.001  0.001  0.004  0.004  0.000  0.000  0.000  0.000  0.000  0.000  0.000  0.000  0.000  0.000  0.000  0.000  0.011
    7  0.001  0.001  0.004  0.004  0.000  0.000  0.000  0.000  0.000  0.000  0.000  0.000  0.000  0.000  0.000  0.000  0.011
    8  0.001  0.001  0.004  0.004  0.000  0.000  0.000  0.000  0.000  0.000  0.000  0.000  0.000  0.000  0.000  0.000  0.011
    9  0.001  0.000  0.010  0.001  0.000  0.000  0.000  0.000  0.000  0.000  0.000  0.000  0.000  0.000  0.000  0.000  0.012
   10  0.001  0.000  0.010  0.001  0.000  0.000  0.000  0.000  0.000  0.000  0.000  0.000  0.000  0.000  0.000  0.000  0.012
   11  0.001  0.000  0.010  0.001  0.000  0.000  0.000  0.000  0.000  0.000  0.000  0.000  0.000  0.000  0.000  0.000  0.012
   12  0.001  0.000  0.010  0.001  0.000  0.000  0.000  0.000  0.000  0.000  0.000  0.000  0.000  0.000  0.000  0.000  0.012
   13  0.001  0.000  0.006  0.034  0.000  0.000  0.000  0.000  0.000  0.000  0.000  0.000  0.000  0.000  0.000  0.000  0.042
   14  0.001  0.000  0.006  0.034  0.000  0.000  0.000  0.000  0.000  0.000  0.000  0.000  0.000  0.000  0.000  0.000  0.042
   15  0.001  0.000  0.006  0.034  0.000  0.000  0.000  0.000  0.000  0.000  0.000  0.000  0.000  0.000  0.000  0.000  0.042
   16  0.001  0.000  0.006  0.034  0.000  0.000  0.000  0.000  0.000  0.000  0.000  0.000  0.000  0.000  0.000  0.000  0.042
   17  0.000  0.000  0.000  0.000  0.000  0.000  0.000  0.002  0.000  0.000  0.000  0.000  0.000  0.000  0.001  0.000  0.003
   18  0.000  0.000  0.000  0.000  0.000  0.000  0.000  0.002  0.000  0.000  0.000  0.000  0.000  0.000  0.001  0.000  0.003
   19  0.000  0.000  0.000  0.000  0.000  0.000  0.000  0.002  0.000  0.000  0.000  0.000  0.000  0.000  0.001  0.000  0.003
   20  0.000  0.000  0.000  0.000  0.000  0.000  0.000  0.002  0.000  0.000  0.000  0.000  0.000  0.000  0.001  0.000  0.003
   21  0.001  0.000  0.003  0.000  0.000  0.000  0.001  0.003  0.003  0.000  0.000  0.000  0.000  0.000  0.000  0.000  0.011
   22  0.001  0.000  0.003  0.000  0.000  0.000  0.001  0.003  0.003  0.000  0.000  0.000  0.000  0.000  0.000  0.000  0.011
   23  0.001  0.000  0.003  0.000  0.000  0.000  0.001  0.003  0.003  0.000  0.000  0.000  0.000  0.000  0.000  0.000  0.011
   24  0.001  0.000  0.003  0.000  0.000  0.000  0.001  0.003  0.003  0.000  0.000  0.000  0.000  0.000  0.000  0.000  0.011
tot    0.020  0.011  0.109  0.172  0.000  0.002  0.007  0.022  0.015  0.000  0.000  0.000  0.000  0.002  0.003  0.002  0.365
```

In LAK, on a 4×3×3 mesh, the highest filled level is at 3.6310 eV. The settings and the last cycles are below, and then, as a sample of VASP's projections, those of the highest filled band at the first k-point. The atoms are 16 Ge, 8 Ba, in that order.

```
ENCUT = 500
ISMEAR = 0
SIGMA = 0.03
METAGGA = LAK
LORBIT = 1
RWIGS = 1.2 1.45

       N       E                     dE             d eps       ncg     rms          rms(c)
DAV:  33     0.471792627314E+03   -0.19716E-03   -0.39452E-04  4712   0.265E-01    0.129E-01
DAV:  34     0.471792605755E+03   -0.21559E-04   -0.23068E-04  4088   0.416E-01
   1 F= 0.47179261E+03 E0= 0.47179261E+03  d E =-.131935E-13

band   152 # energy    3.43236226 # occ.  2.00000000
ion      s     py     pz     px    dxy    dyz    dz2    dxz  x2-y2  fy3x2   fxyz   fyz2    fz3   fxz2   fzx2    fx3    tot
    1  0.001  0.002  0.004  0.004  0.000  0.000  0.000  0.000  0.000  0.000  0.000  0.000  0.000  0.000  0.000  0.000  0.012
    2  0.001  0.002  0.004  0.004  0.000  0.000  0.000  0.000  0.000  0.000  0.000  0.000  0.000  0.000  0.000  0.000  0.012
    3  0.001  0.002  0.004  0.004  0.000  0.000  0.000  0.000  0.000  0.000  0.000  0.000  0.000  0.000  0.000  0.000  0.012
    4  0.001  0.002  0.004  0.004  0.000  0.000  0.000  0.000  0.000  0.000  0.000  0.000  0.000  0.000  0.000  0.000  0.012
    5  0.001  0.002  0.004  0.004  0.000  0.000  0.000  0.000  0.000  0.000  0.000  0.000  0.000  0.000  0.000  0.000  0.012
    6  0.001  0.002  0.004  0.004  0.000  0.000  0.000  0.000  0.000  0.000  0.000  0.000  0.000  0.000  0.000  0.000  0.012
    7  0.001  0.002  0.004  0.004  0.000  0.000  0.000  0.000  0.000  0.000  0.000  0.000  0.000  0.000  0.000  0.000  0.012
    8  0.001  0.002  0.004  0.004  0.000  0.000  0.000  0.000  0.000  0.000  0.000  0.000  0.000  0.000  0.000  0.000  0.012
    9  0.001  0.000  0.010  0.001  0.000  0.000  0.000  0.000  0.000  0.000  0.000  0.000  0.000  0.000  0.000  0.000  0.012
   10  0.001  0.000  0.010  0.001  0.000  0.000  0.000  0.000  0.000  0.000  0.000  0.000  0.000  0.000  0.000  0.000  0.012
   11  0.001  0.000  0.010  0.001  0.000  0.000  0.000  0.000  0.000  0.000  0.000  0.000  0.000  0.000  0.000  0.000  0.012
   12  0.001  0.000  0.010  0.001  0.000  0.000  0.000  0.000  0.000  0.000  0.000  0.000  0.000  0.000  0.000  0.000  0.012
   13  0.001  0.000  0.006  0.034  0.000  0.000  0.000  0.000  0.000  0.000  0.000  0.000  0.000  0.000  0.000  0.000  0.040
   14  0.001  0.000  0.006  0.034  0.000  0.000  0.000  0.000  0.000  0.000  0.000  0.000  0.000  0.000  0.000  0.000  0.040
   15  0.001  0.000  0.006  0.034  0.000  0.000  0.000  0.000  0.000  0.000  0.000  0.000  0.000  0.000  0.000  0.000  0.040
   16  0.001  0.000  0.006  0.034  0.000  0.000  0.000  0.000  0.000  0.000  0.000  0.000  0.000  0.000  0.000  0.000  0.040
   17  0.000  0.000  0.000  0.000  0.000  0.000  0.000  0.002  0.000  0.000  0.000  0.000  0.000  0.000  0.001  0.000  0.003
   18  0.000  0.000  0.000  0.000  0.000  0.000  0.000  0.002  0.000  0.000  0.000  0.000  0.000  0.000  0.001  0.000  0.003
   19  0.000  0.000  0.000  0.000  0.000  0.000  0.000  0.002  0.000  0.000  0.000  0.000  0.000  0.000  0.001  0.000  0.003
   20  0.000  0.000  0.000  0.000  0.000  0.000  0.000  0.002  0.000  0.000  0.000  0.000  0.000  0.000  0.001  0.000  0.003
   21  0.001  0.000  0.003  0.000  0.000  0.000  0.001  0.003  0.003  0.000  0.000  0.000  0.000  0.000  0.000  0.000  0.011
   22  0.001  0.000  0.003  0.000  0.000  0.000  0.001  0.003  0.003  0.000  0.000  0.000  0.000  0.000  0.000  0.000  0.011
   23  0.001  0.000  0.003  0.000  0.000  0.000  0.001  0.003  0.003  0.000  0.000  0.000  0.000  0.000  0.000  0.000  0.011
   24  0.001  0.000  0.003  0.000  0.000  0.000  0.001  0.003  0.003  0.000  0.000  0.000  0.000  0.000  0.000  0.000  0.011
tot    0.019  0.012  0.108  0.170  0.000  0.002  0.007  0.022  0.014  0.000  0.000  0.000  0.000  0.002  0.003  0.002  0.362
```

The filled states of r²SCAN, per eV and atom, summed from VASP's projections with a Gaussian of standard deviation 0.15 eV, and the two spectra in barns per eV and atom, are below. Rows with next to no filled states are left out.

| Binding energy (eV) | Ge s | Ge p | Ge d | Ba s | Ba p | Ba d | At 1.5 keV | At 6 keV |
| --- | --- | --- | --- | --- | --- | --- | --- | --- |
| -0.2 | 0.000 | 0.004 | 0.000 | 0.000 | 0.000 | 0.000 | 18.5 | 0.487 |
| 0.0 | 0.001 | 0.026 | 0.001 | 0.000 | 0.001 | 0.003 | 57.5 | 1.52 |
| 0.2 | 0.004 | 0.091 | 0.003 | 0.001 | 0.004 | 0.010 | 121 | 3.23 |
| 0.4 | 0.007 | 0.156 | 0.004 | 0.002 | 0.007 | 0.018 | 187 | 4.98 |
| 0.6 | 0.008 | 0.168 | 0.004 | 0.001 | 0.007 | 0.021 | 241 | 6.45 |
| 0.8 | 0.011 | 0.215 | 0.005 | 0.002 | 0.011 | 0.027 | 293 | 7.98 |
| 1.0 | 0.016 | 0.258 | 0.006 | 0.002 | 0.015 | 0.031 | 338 | 9.37 |
| 1.2 | 0.022 | 0.253 | 0.006 | 0.002 | 0.014 | 0.026 | 371 | 10.4 |
| 1.4 | 0.027 | 0.293 | 0.006 | 0.002 | 0.017 | 0.029 | 395 | 11.3 |
| 1.6 | 0.027 | 0.301 | 0.006 | 0.003 | 0.019 | 0.032 | 394 | 11.3 |
| 1.8 | 0.023 | 0.250 | 0.005 | 0.003 | 0.016 | 0.028 | 356 | 10.3 |
| 2.0 | 0.019 | 0.199 | 0.004 | 0.004 | 0.011 | 0.021 | 308 | 9 |
| 2.2 | 0.018 | 0.191 | 0.004 | 0.005 | 0.011 | 0.017 | 275 | 8.14 |
| 2.4 | 0.018 | 0.186 | 0.004 | 0.006 | 0.011 | 0.013 | 239 | 7.17 |
| 2.6 | 0.014 | 0.127 | 0.003 | 0.004 | 0.008 | 0.007 | 178 | 5.42 |
| 2.8 | 0.007 | 0.060 | 0.002 | 0.002 | 0.004 | 0.002 | 107 | 3.33 |
| 3.0 | 0.004 | 0.029 | 0.001 | 0.001 | 0.001 | 0.001 | 56 | 1.75 |
| 3.2 | 0.002 | 0.016 | 0.001 | 0.001 | 0.001 | 0.000 | 27.7 | 0.871 |
| 3.4 | 0.001 | 0.007 | 0.000 | 0.000 | 0.000 | 0.000 | 12.9 | 0.405 |
| 3.6 | 0.000 | 0.002 | 0.000 | 0.000 | 0.000 | 0.000 | 5.09 | 0.159 |
| 6.0 | 0.001 | 0.000 | 0.000 | 0.000 | 0.000 | 0.000 | 26 | 1.38 |
| 6.2 | 0.020 | 0.002 | 0.000 | 0.000 | 0.001 | 0.000 | 124 | 6.56 |
| 6.4 | 0.181 | 0.016 | 0.003 | 0.000 | 0.008 | 0.002 | 363 | 19.2 |
| 6.6 | 0.579 | 0.050 | 0.009 | 0.001 | 0.028 | 0.006 | 672 | 35.6 |
| 6.8 | 0.754 | 0.066 | 0.012 | 0.002 | 0.038 | 0.008 | 810 | 42.9 |
| 7.0 | 0.512 | 0.048 | 0.008 | 0.004 | 0.024 | 0.005 | 661 | 35.1 |
| 7.2 | 0.226 | 0.022 | 0.003 | 0.003 | 0.010 | 0.002 | 375 | 19.9 |
| 7.4 | 0.034 | 0.003 | 0.000 | 0.001 | 0.002 | 0.000 | 144 | 7.65 |
| 7.6 | 0.001 | 0.000 | 0.000 | 0.000 | 0.000 | 0.000 | 35.2 | 1.87 |
| 10.8 | 0.000 | 0.000 | 0.000 | 0.000 | 0.000 | 0.000 | 30.1 | 1.55 |
| 11.0 | 0.021 | 0.003 | 0.000 | 0.000 | 0.004 | 0.000 | 123 | 6.35 |
| 11.2 | 0.194 | 0.029 | 0.003 | 0.000 | 0.040 | 0.000 | 276 | 14.3 |
| 11.4 | 0.341 | 0.051 | 0.006 | 0.001 | 0.068 | 0.001 | 344 | 17.8 |
| 11.6 | 0.135 | 0.019 | 0.002 | 0.001 | 0.024 | 0.000 | 241 | 12.5 |
| 11.8 | 0.017 | 0.002 | 0.000 | 0.000 | 0.002 | 0.000 | 96 | 4.98 |
| 12.0 | 0.001 | 0.000 | 0.000 | 0.000 | 0.000 | 0.000 | 22.4 | 1.16 |
| 13.0 | 0.000 | 0.000 | 0.000 | 0.000 | 0.031 | 0.000 | 500 | 24.7 |
| 13.2 | 0.001 | 0.001 | 0.000 | 0.000 | 0.615 | 0.000 | 1600 | 79.2 |
| 13.4 | 0.008 | 0.003 | 0.000 | 0.000 | 2.570 | 0.000 | 2980 | 148 |
| 13.6 | 0.027 | 0.005 | 0.000 | 0.000 | 2.999 | 0.000 | 3350 | 166 |
| 13.8 | 0.033 | 0.003 | 0.000 | 0.000 | 1.462 | 0.000 | 2320 | 115 |
| 14.0 | 0.010 | 0.001 | 0.000 | 0.000 | 0.279 | 0.000 | 1010 | 50.1 |
| 14.2 | 0.001 | 0.000 | 0.000 | 0.000 | 0.014 | 0.000 | 273 | 13.5 |
| 23.8 | 0.000 | 0.000 | 0.055 | 0.000 | 0.000 | 0.000 | 2020 | 10.7 |
| 24.0 | 0.000 | 0.000 | 1.623 | 0.000 | 0.000 | 0.000 | 7330 | 38.7 |
| 24.2 | 0.000 | 0.000 | 9.822 | 0.000 | 0.000 | 0.000 | 15200 | 79.9 |
| 24.4 | 0.000 | 0.000 | 14.332 | 0.000 | 0.000 | 0.000 | 18100 | 95.4 |
| 24.6 | 0.001 | 0.000 | 6.279 | 0.000 | 0.000 | 0.000 | 12600 | 66.5 |
| 24.8 | 0.000 | 0.000 | 0.818 | 0.000 | 0.000 | 0.000 | 5160 | 27.2 |
| 25.0 | 0.000 | 0.000 | 0.026 | 0.000 | 0.000 | 0.000 | 1240 | 6.56 |
| 28.2 | 0.000 | 0.000 | 0.000 | 0.018 | 0.000 | 0.000 | 298 | 20.7 |
| 28.4 | 0.000 | 0.000 | 0.000 | 0.383 | 0.000 | 0.000 | 885 | 61.5 |
| 28.6 | 0.000 | 0.000 | 0.000 | 1.479 | 0.000 | 0.000 | 1430 | 99.3 |
| 28.8 | 0.000 | 0.000 | 0.000 | 1.029 | 0.000 | 0.000 | 1260 | 87.3 |
| 29.0 | 0.000 | 0.000 | 0.000 | 0.129 | 0.000 | 0.000 | 601 | 41.8 |
| 29.2 | 0.000 | 0.000 | 0.000 | 0.003 | 0.000 | 0.000 | 157 | 10.9 |

The peaks at 1.5 keV are below. A peak's place in LAK is the energy that has the same share of the electrons above it.

| Phase | Binding energy (eV) | In LAK (eV) | Height (b/eV per atom) | Made of |
| --- | --- | --- | --- | --- |
| BaGe2 | 1.5 ± <0.1 | 1.5 | 400 | Ge p 70%, Ba p 12% |
| BaGe2 | 6.8 ± <0.1 | 6.8 | 810 | Ge s 81% |
| BaGe2 | 11.4 ± 0.1 | 11.5 | 344 | Ge s 70%, Ba p 19% |
| BaGe2 | 13.5 ± 0.1 | 13.6 | 3360 | Ba p 99% |
| BaGe2 | 24.4 ± 0.1 | 24.5 | 18100 | Ge d 100% |
| BaGe2 | 28.7 ± 0.1 | 28.8 | 1450 | Ba s 100% |

## Ti5Ge4, a competing phase

In r²SCAN, on a 6×6×3 mesh, the Fermi level is at 7.4970 eV. The settings and the last cycles are below, and then, as a sample of VASP's projections, those of the highest filled band at the first k-point. The atoms are 20 Ti, 16 Ge, in that order.

```
ENCUT = 500
ISMEAR = 0
SIGMA = 0.1
METAGGA = R2SCAN
LORBIT = 1
RWIGS = 1.45 1.2

       N       E                     dE             d eps       ncg     rms          rms(c)
DAV:  14    -0.551875316453E+03   -0.39661E-04   -0.40303E-04 13792   0.595E-02    0.841E-03
DAV:  15    -0.551875337866E+03   -0.21413E-04   -0.21350E-04 13088   0.541E-02
   1 F= -.55187534E+03 E0= -.55182926E+03  d E =-.921577E-01

band   228 # energy    7.31590701 # occ.  1.98957760
ion      s     py     pz     px    dxy    dyz    dz2    dxz  x2-y2  fy3x2   fxyz   fyz2    fz3   fxz2   fzx2    fx3    tot
    1  0.000  0.000  0.003  0.000  0.000  0.000  0.000  0.000  0.027  0.000  0.000  0.000  0.000  0.000  0.000  0.000  0.031
    2  0.000  0.000  0.003  0.000  0.000  0.000  0.000  0.000  0.027  0.000  0.000  0.000  0.000  0.000  0.000  0.000  0.031
    3  0.000  0.000  0.003  0.000  0.000  0.000  0.000  0.000  0.027  0.000  0.000  0.000  0.000  0.000  0.000  0.000  0.031
    4  0.000  0.000  0.003  0.000  0.000  0.000  0.000  0.000  0.027  0.000  0.000  0.000  0.000  0.000  0.000  0.000  0.031
    5  0.000  0.000  0.000  0.001  0.000  0.006  0.021  0.000  0.011  0.000  0.000  0.000  0.000  0.000  0.000  0.000  0.039
    6  0.000  0.000  0.000  0.001  0.000  0.006  0.021  0.000  0.011  0.000  0.000  0.000  0.000  0.000  0.000  0.000  0.039
    7  0.000  0.000  0.000  0.001  0.000  0.006  0.021  0.000  0.011  0.000  0.000  0.000  0.000  0.000  0.000  0.000  0.039
    8  0.000  0.000  0.000  0.001  0.000  0.006  0.021  0.000  0.011  0.000  0.000  0.000  0.000  0.000  0.000  0.000  0.039
    9  0.000  0.000  0.000  0.001  0.000  0.006  0.021  0.000  0.011  0.000  0.000  0.000  0.000  0.000  0.000  0.000  0.039
   10  0.000  0.000  0.000  0.001  0.000  0.006  0.021  0.000  0.011  0.000  0.000  0.000  0.000  0.000  0.000  0.000  0.039
   11  0.000  0.000  0.000  0.001  0.000  0.006  0.021  0.000  0.011  0.000  0.000  0.000  0.000  0.000  0.000  0.000  0.039
   12  0.000  0.000  0.000  0.001  0.000  0.006  0.021  0.000  0.011  0.000  0.000  0.000  0.000  0.000  0.000  0.000  0.039
   13  0.000  0.000  0.000  0.000  0.001  0.017  0.013  0.007  0.000  0.000  0.000  0.000  0.000  0.000  0.000  0.000  0.038
   14  0.000  0.000  0.000  0.000  0.001  0.017  0.013  0.007  0.000  0.000  0.000  0.000  0.000  0.000  0.000  0.000  0.038
   15  0.000  0.000  0.000  0.000  0.001  0.017  0.013  0.007  0.000  0.000  0.000  0.000  0.000  0.000  0.000  0.000  0.038
   16  0.000  0.000  0.000  0.000  0.001  0.017  0.013  0.007  0.000  0.000  0.000  0.000  0.000  0.000  0.000  0.000  0.038
   17  0.000  0.000  0.000  0.000  0.001  0.017  0.013  0.007  0.000  0.000  0.000  0.000  0.000  0.000  0.000  0.000  0.038
   18  0.000  0.000  0.000  0.000  0.001  0.017  0.013  0.007  0.000  0.000  0.000  0.000  0.000  0.000  0.000  0.000  0.038
   19  0.000  0.000  0.000  0.000  0.001  0.017  0.013  0.007  0.000  0.000  0.000  0.000  0.000  0.000  0.000  0.000  0.038
   20  0.000  0.000  0.000  0.000  0.001  0.017  0.013  0.007  0.000  0.000  0.000  0.000  0.000  0.000  0.000  0.000  0.038
   21  0.000  0.000  0.000  0.000  0.000  0.000  0.001  0.000  0.000  0.000  0.000  0.000  0.000  0.000  0.000  0.000  0.002
   22  0.000  0.000  0.000  0.000  0.000  0.000  0.001  0.000  0.000  0.000  0.000  0.000  0.000  0.000  0.000  0.000  0.002
   23  0.000  0.000  0.000  0.000  0.000  0.000  0.001  0.000  0.000  0.000  0.000  0.000  0.000  0.000  0.000  0.000  0.002
   24  0.000  0.000  0.000  0.000  0.000  0.000  0.001  0.000  0.000  0.000  0.000  0.000  0.000  0.000  0.000  0.000  0.002
   25  0.000  0.000  0.000  0.002  0.000  0.000  0.001  0.000  0.000  0.000  0.000  0.000  0.000  0.000  0.000  0.000  0.004
   26  0.000  0.000  0.000  0.002  0.000  0.000  0.001  0.000  0.000  0.000  0.000  0.000  0.000  0.000  0.000  0.000  0.004
   27  0.000  0.000  0.000  0.002  0.000  0.000  0.001  0.000  0.000  0.000  0.000  0.000  0.000  0.000  0.000  0.000  0.004
   28  0.000  0.000  0.000  0.002  0.000  0.000  0.001  0.000  0.000  0.000  0.000  0.000  0.000  0.000  0.000  0.000  0.004
   29  0.000  0.000  0.000  0.000  0.000  0.000  0.000  0.000  0.000  0.000  0.000  0.000  0.000  0.000  0.000  0.000  0.002
   30  0.000  0.000  0.000  0.000  0.000  0.000  0.000  0.000  0.000  0.000  0.000  0.000  0.000  0.000  0.000  0.000  0.002
   31  0.000  0.000  0.000  0.000  0.000  0.000  0.000  0.000  0.000  0.000  0.000  0.000  0.000  0.000  0.000  0.000  0.002
   32  0.000  0.000  0.000  0.000  0.000  0.000  0.000  0.000  0.000  0.000  0.000  0.000  0.000  0.000  0.000  0.000  0.002
   33  0.000  0.000  0.000  0.000  0.000  0.000  0.000  0.000  0.000  0.000  0.000  0.000  0.000  0.000  0.000  0.000  0.002
   34  0.000  0.000  0.000  0.000  0.000  0.000  0.000  0.000  0.000  0.000  0.000  0.000  0.000  0.000  0.000  0.000  0.002
   35  0.000  0.000  0.000  0.000  0.000  0.000  0.000  0.000  0.000  0.000  0.000  0.000  0.000  0.000  0.000  0.000  0.002
   36  0.000  0.000  0.000  0.000  0.000  0.000  0.000  0.000  0.000  0.000  0.000  0.000  0.000  0.000  0.000  0.000  0.002
tot    0.003  0.003  0.020  0.014  0.007  0.189  0.282  0.059  0.196  0.000  0.001  0.001  0.002  0.001  0.002  0.001  0.780
```

In LAK, on a 6×6×3 mesh, the Fermi level is at 7.7769 eV. The settings and the last cycles are below, and then, as a sample of VASP's projections, those of the highest filled band at the first k-point. The atoms are 20 Ti, 16 Ge, in that order.

```
ENCUT = 500
ISMEAR = 0
SIGMA = 0.1
METAGGA = LAK
LORBIT = 1
RWIGS = 1.45 1.2

       N       E                     dE             d eps       ncg     rms          rms(c)
DAV:  14     0.105975918601E+03   -0.47020E-04   -0.41561E-04 13184   0.740E-02    0.327E-03
DAV:  15     0.105975908308E+03   -0.10293E-04   -0.24857E-04 13184   0.638E-02
   1 F= 0.10597591E+03 E0= 0.10601935E+03  d E =-.868770E-01

band   228 # energy    7.58296592 # occ.  1.99391525
ion      s     py     pz     px    dxy    dyz    dz2    dxz  x2-y2  fy3x2   fxyz   fyz2    fz3   fxz2   fzx2    fx3    tot
    1  0.000  0.000  0.000  0.000  0.015  0.012  0.000  0.000  0.000  0.000  0.000  0.000  0.000  0.000  0.000  0.000  0.026
    2  0.000  0.000  0.000  0.000  0.015  0.012  0.000  0.000  0.000  0.000  0.000  0.000  0.000  0.000  0.000  0.000  0.026
    3  0.000  0.000  0.000  0.000  0.015  0.012  0.000  0.000  0.000  0.000  0.000  0.000  0.000  0.000  0.000  0.000  0.026
    4  0.000  0.000  0.000  0.000  0.015  0.012  0.000  0.000  0.000  0.000  0.000  0.000  0.000  0.000  0.000  0.000  0.026
    5  0.000  0.000  0.001  0.000  0.000  0.002  0.002  0.004  0.000  0.000  0.000  0.000  0.000  0.000  0.000  0.000  0.009
    6  0.000  0.000  0.001  0.000  0.000  0.002  0.002  0.004  0.000  0.000  0.000  0.000  0.000  0.000  0.000  0.000  0.009
    7  0.000  0.000  0.001  0.000  0.000  0.002  0.002  0.004  0.000  0.000  0.000  0.000  0.000  0.000  0.000  0.000  0.009
    8  0.000  0.000  0.001  0.000  0.000  0.002  0.002  0.004  0.000  0.000  0.000  0.000  0.000  0.000  0.000  0.000  0.009
    9  0.000  0.000  0.001  0.000  0.000  0.002  0.002  0.004  0.000  0.000  0.000  0.000  0.000  0.000  0.000  0.000  0.009
   10  0.000  0.000  0.001  0.000  0.000  0.002  0.002  0.004  0.000  0.000  0.000  0.000  0.000  0.000  0.000  0.000  0.009
   11  0.000  0.000  0.001  0.000  0.000  0.002  0.002  0.004  0.000  0.000  0.000  0.000  0.000  0.000  0.000  0.000  0.009
   12  0.000  0.000  0.001  0.000  0.000  0.002  0.002  0.004  0.000  0.000  0.000  0.000  0.000  0.000  0.000  0.000  0.009
   13  0.000  0.000  0.000  0.000  0.002  0.018  0.024  0.006  0.016  0.000  0.000  0.000  0.000  0.000  0.000  0.000  0.067
   14  0.000  0.000  0.000  0.000  0.002  0.018  0.024  0.006  0.016  0.000  0.000  0.000  0.000  0.000  0.000  0.000  0.067
   15  0.000  0.000  0.000  0.000  0.002  0.018  0.024  0.006  0.016  0.000  0.000  0.000  0.000  0.000  0.000  0.000  0.067
   16  0.000  0.000  0.000  0.000  0.002  0.018  0.024  0.006  0.016  0.000  0.000  0.000  0.000  0.000  0.000  0.000  0.067
   17  0.000  0.000  0.000  0.000  0.002  0.018  0.024  0.006  0.016  0.000  0.000  0.000  0.000  0.000  0.000  0.000  0.067
   18  0.000  0.000  0.000  0.000  0.002  0.018  0.024  0.006  0.016  0.000  0.000  0.000  0.000  0.000  0.000  0.000  0.067
   19  0.000  0.000  0.000  0.000  0.002  0.018  0.024  0.006  0.016  0.000  0.000  0.000  0.000  0.000  0.000  0.000  0.067
   20  0.000  0.000  0.000  0.000  0.002  0.018  0.024  0.006  0.016  0.000  0.000  0.000  0.000  0.000  0.000  0.000  0.067
   21  0.000  0.000  0.000  0.000  0.000  0.000  0.000  0.000  0.000  0.000  0.000  0.000  0.000  0.000  0.000  0.000  0.001
   22  0.000  0.000  0.000  0.000  0.000  0.000  0.000  0.000  0.000  0.000  0.000  0.000  0.000  0.000  0.000  0.000  0.001
   23  0.000  0.000  0.000  0.000  0.000  0.000  0.000  0.000  0.000  0.000  0.000  0.000  0.000  0.000  0.000  0.000  0.001
   24  0.000  0.000  0.000  0.000  0.000  0.000  0.000  0.000  0.000  0.000  0.000  0.000  0.000  0.000  0.000  0.000  0.001
   25  0.000  0.001  0.000  0.000  0.000  0.000  0.000  0.000  0.000  0.000  0.000  0.000  0.000  0.000  0.000  0.000  0.001
   26  0.000  0.001  0.000  0.000  0.000  0.000  0.000  0.000  0.000  0.000  0.000  0.000  0.000  0.000  0.000  0.000  0.001
   27  0.000  0.001  0.000  0.000  0.000  0.000  0.000  0.000  0.000  0.000  0.000  0.000  0.000  0.000  0.000  0.000  0.001
   28  0.000  0.001  0.000  0.000  0.000  0.000  0.000  0.000  0.000  0.000  0.000  0.000  0.000  0.000  0.000  0.000  0.001
   29  0.000  0.000  0.005  0.000  0.000  0.000  0.000  0.000  0.000  0.000  0.000  0.000  0.000  0.000  0.000  0.000  0.006
   30  0.000  0.000  0.005  0.000  0.000  0.000  0.000  0.000  0.000  0.000  0.000  0.000  0.000  0.000  0.000  0.000  0.006
   31  0.000  0.000  0.005  0.000  0.000  0.000  0.000  0.000  0.000  0.000  0.000  0.000  0.000  0.000  0.000  0.000  0.006
   32  0.000  0.000  0.005  0.000  0.000  0.000  0.000  0.000  0.000  0.000  0.000  0.000  0.000  0.000  0.000  0.000  0.006
   33  0.000  0.000  0.005  0.000  0.000  0.000  0.000  0.000  0.000  0.000  0.000  0.000  0.000  0.000  0.000  0.000  0.006
   34  0.000  0.000  0.005  0.000  0.000  0.000  0.000  0.000  0.000  0.000  0.000  0.000  0.000  0.000  0.000  0.000  0.006
   35  0.000  0.000  0.005  0.000  0.000  0.000  0.000  0.000  0.000  0.000  0.000  0.000  0.000  0.000  0.000  0.000  0.006
   36  0.000  0.000  0.005  0.000  0.000  0.000  0.000  0.000  0.000  0.000  0.000  0.000  0.000  0.000  0.000  0.000  0.006
tot    0.004  0.005  0.047  0.002  0.077  0.205  0.207  0.076  0.135  0.001  0.001  0.000  0.001  0.005  0.000  0.001  0.768
```

The filled states of r²SCAN, per eV and atom, summed from VASP's projections with a Gaussian of standard deviation 0.15 eV, and the two spectra in barns per eV and atom, are below. Rows with next to no filled states are left out.

| Binding energy (eV) | Ti s | Ti p | Ti d | Ti f | Ge s | Ge p | Ge d | At 1.5 keV | At 6 keV |
| --- | --- | --- | --- | --- | --- | --- | --- | --- | --- |
| -0.4 | 0.000 | 0.000 | 0.003 | 0.000 | 0.000 | 0.000 | 0.000 | 4.83 | 0.0517 |
| -0.2 | 0.000 | 0.001 | 0.040 | 0.000 | 0.000 | 0.002 | 0.001 | 17 | 0.179 |
| 0.0 | 0.001 | 0.004 | 0.169 | 0.001 | 0.001 | 0.008 | 0.004 | 40.9 | 0.424 |
| 0.2 | 0.002 | 0.009 | 0.360 | 0.002 | 0.001 | 0.015 | 0.009 | 72.5 | 0.752 |
| 0.4 | 0.003 | 0.016 | 0.517 | 0.002 | 0.001 | 0.022 | 0.013 | 102 | 1.1 |
| 0.6 | 0.004 | 0.021 | 0.557 | 0.002 | 0.002 | 0.031 | 0.015 | 123 | 1.45 |
| 0.8 | 0.004 | 0.024 | 0.504 | 0.003 | 0.003 | 0.046 | 0.014 | 131 | 1.71 |
| 1.0 | 0.005 | 0.025 | 0.417 | 0.002 | 0.003 | 0.051 | 0.013 | 123 | 1.77 |
| 1.2 | 0.004 | 0.017 | 0.264 | 0.002 | 0.002 | 0.041 | 0.008 | 108 | 1.7 |
| 1.4 | 0.003 | 0.014 | 0.187 | 0.002 | 0.001 | 0.050 | 0.004 | 107 | 1.87 |
| 1.6 | 0.003 | 0.020 | 0.223 | 0.003 | 0.002 | 0.081 | 0.004 | 132 | 2.48 |
| 1.8 | 0.003 | 0.030 | 0.262 | 0.004 | 0.002 | 0.111 | 0.004 | 177 | 3.43 |
| 2.0 | 0.005 | 0.052 | 0.356 | 0.005 | 0.003 | 0.167 | 0.006 | 225 | 4.44 |
| 2.2 | 0.006 | 0.064 | 0.349 | 0.005 | 0.004 | 0.184 | 0.006 | 250 | 5.02 |
| 2.4 | 0.008 | 0.063 | 0.266 | 0.004 | 0.004 | 0.167 | 0.005 | 247 | 5.09 |
| 2.6 | 0.011 | 0.059 | 0.218 | 0.004 | 0.005 | 0.156 | 0.004 | 235 | 5 |
| 2.8 | 0.014 | 0.059 | 0.193 | 0.003 | 0.006 | 0.154 | 0.004 | 224 | 4.91 |
| 3.0 | 0.017 | 0.054 | 0.156 | 0.003 | 0.007 | 0.139 | 0.004 | 209 | 4.73 |
| 3.2 | 0.019 | 0.048 | 0.125 | 0.002 | 0.008 | 0.125 | 0.003 | 189 | 4.43 |
| 3.4 | 0.020 | 0.040 | 0.098 | 0.002 | 0.008 | 0.106 | 0.002 | 171 | 4.14 |
| 3.6 | 0.024 | 0.036 | 0.083 | 0.002 | 0.008 | 0.098 | 0.002 | 157 | 3.94 |
| 3.8 | 0.027 | 0.032 | 0.071 | 0.002 | 0.008 | 0.091 | 0.002 | 145 | 3.76 |
| 4.0 | 0.027 | 0.026 | 0.058 | 0.001 | 0.008 | 0.078 | 0.001 | 132 | 3.54 |
| 4.2 | 0.027 | 0.020 | 0.051 | 0.001 | 0.009 | 0.068 | 0.001 | 124 | 3.43 |
| 4.4 | 0.032 | 0.019 | 0.052 | 0.001 | 0.010 | 0.070 | 0.001 | 124 | 3.54 |
| 4.6 | 0.038 | 0.020 | 0.050 | 0.001 | 0.010 | 0.073 | 0.001 | 129 | 3.76 |
| 4.8 | 0.043 | 0.019 | 0.048 | 0.001 | 0.009 | 0.075 | 0.001 | 136 | 4 |
| 5.0 | 0.052 | 0.019 | 0.049 | 0.000 | 0.009 | 0.083 | 0.001 | 138 | 4.11 |
| 5.2 | 0.054 | 0.018 | 0.044 | 0.000 | 0.007 | 0.081 | 0.001 | 124 | 3.69 |
| 5.4 | 0.036 | 0.011 | 0.026 | 0.000 | 0.004 | 0.051 | 0.000 | 85.7 | 2.55 |
| 5.6 | 0.010 | 0.003 | 0.006 | 0.000 | 0.001 | 0.013 | 0.000 | 41 | 1.22 |
| 5.8 | 0.001 | 0.000 | 0.000 | 0.000 | 0.000 | 0.001 | 0.000 | 12.6 | 0.375 |
| 7.6 | 0.000 | 0.000 | 0.000 | 0.000 | 0.001 | 0.000 | 0.000 | 16.5 | 0.87 |
| 7.8 | 0.001 | 0.002 | 0.004 | 0.000 | 0.017 | 0.001 | 0.000 | 66.2 | 3.49 |
| 8.0 | 0.005 | 0.012 | 0.027 | 0.001 | 0.119 | 0.004 | 0.000 | 161 | 8.48 |
| 8.2 | 0.013 | 0.027 | 0.053 | 0.002 | 0.249 | 0.010 | 0.001 | 248 | 13 |
| 8.4 | 0.015 | 0.027 | 0.043 | 0.002 | 0.227 | 0.010 | 0.001 | 262 | 13.8 |
| 8.6 | 0.014 | 0.021 | 0.022 | 0.001 | 0.156 | 0.007 | 0.000 | 218 | 11.4 |
| 8.8 | 0.014 | 0.017 | 0.015 | 0.001 | 0.124 | 0.005 | 0.000 | 160 | 8.36 |
| 9.0 | 0.011 | 0.010 | 0.008 | 0.000 | 0.072 | 0.004 | 0.000 | 102 | 5.31 |
| 9.2 | 0.005 | 0.003 | 0.002 | 0.000 | 0.024 | 0.001 | 0.000 | 53.8 | 2.8 |
| 9.4 | 0.001 | 0.001 | 0.001 | 0.000 | 0.008 | 0.000 | 0.000 | 36.7 | 1.92 |
| 9.6 | 0.002 | 0.004 | 0.003 | 0.000 | 0.029 | 0.001 | 0.000 | 62.6 | 3.3 |
| 9.8 | 0.006 | 0.013 | 0.010 | 0.000 | 0.096 | 0.003 | 0.000 | 118 | 6.25 |
| 10.0 | 0.012 | 0.021 | 0.013 | 0.000 | 0.156 | 0.005 | 0.000 | 163 | 8.58 |
| 10.2 | 0.013 | 0.017 | 0.010 | 0.000 | 0.136 | 0.005 | 0.000 | 165 | 8.69 |
| 10.4 | 0.011 | 0.011 | 0.007 | 0.000 | 0.096 | 0.004 | 0.000 | 143 | 7.53 |
| 10.6 | 0.012 | 0.010 | 0.006 | 0.000 | 0.090 | 0.004 | 0.000 | 127 | 6.66 |
| 10.8 | 0.015 | 0.010 | 0.005 | 0.000 | 0.092 | 0.004 | 0.000 | 116 | 6.09 |
| 11.0 | 0.014 | 0.007 | 0.003 | 0.000 | 0.071 | 0.003 | 0.000 | 101 | 5.3 |
| 11.2 | 0.014 | 0.005 | 0.002 | 0.000 | 0.059 | 0.002 | 0.000 | 84.7 | 4.47 |
| 11.4 | 0.014 | 0.004 | 0.001 | 0.000 | 0.051 | 0.002 | 0.000 | 70.9 | 3.76 |
| 11.6 | 0.013 | 0.002 | 0.001 | 0.000 | 0.041 | 0.001 | 0.000 | 56.8 | 3.02 |
| 11.8 | 0.010 | 0.001 | 0.000 | 0.000 | 0.029 | 0.001 | 0.000 | 40.4 | 2.15 |
| 12.0 | 0.005 | 0.000 | 0.000 | 0.000 | 0.015 | 0.000 | 0.000 | 23.5 | 1.26 |
| 12.2 | 0.001 | 0.000 | 0.000 | 0.000 | 0.004 | 0.000 | 0.000 | 10.2 | 0.547 |
| 24.2 | 0.000 | 0.000 | 0.000 | 0.000 | 0.000 | 0.000 | 0.019 | 1170 | 6.16 |
| 24.4 | 0.000 | 0.000 | 0.000 | 0.000 | 0.000 | 0.000 | 0.792 | 4570 | 24.1 |
| 24.6 | 0.000 | 0.001 | 0.000 | 0.000 | 0.000 | 0.000 | 6.178 | 9970 | 52.6 |
| 24.8 | 0.000 | 0.002 | 0.000 | 0.000 | 0.000 | 0.000 | 10.137 | 12300 | 64.9 |
| 25.0 | 0.000 | 0.001 | 0.000 | 0.000 | 0.000 | 0.000 | 4.251 | 8670 | 45.7 |
| 25.2 | 0.000 | 0.000 | 0.000 | 0.000 | 0.000 | 0.000 | 0.555 | 3540 | 18.7 |
| 25.4 | 0.000 | 0.000 | 0.000 | 0.000 | 0.000 | 0.000 | 0.020 | 847 | 4.47 |
| 33.6 | 0.000 | 0.006 | 0.000 | 0.000 | 0.000 | 0.000 | 0.000 | 80.6 | 1.15 |
| 33.8 | 0.000 | 0.224 | 0.000 | 0.000 | 0.000 | 0.000 | 0.000 | 264 | 3.77 |
| 34.0 | 0.000 | 1.455 | 0.000 | 0.000 | 0.000 | 0.000 | 0.000 | 442 | 6.3 |

The peaks at 1.5 keV are below. A peak's place in LAK is the energy that has the same share of the electrons above it.

| Phase | Binding energy (eV) | In LAK (eV) | Height (b/eV per atom) | Made of |
| --- | --- | --- | --- | --- |
| Ti5Ge4 | 0.8 ± <0.1 | 0.8 | 131 | Ti d 35%, Ge p 31%, Ge d 19% |
| Ti5Ge4 | 2.3 ± 0.1 | 2.4 | 251 | Ge p 67%, Ti p 14%, Ti d 12% |
| Ti5Ge4 | 5.0 ± 0.2 | 5.2 | 138 | Ge p 55%, Ti s 26% |
| Ti5Ge4 | 8.3 ± <0.1 | 8.3 | 265 | Ge s 87% |
| Ti5Ge4 | 10.1 ± 0.2 | 10.3 | 169 | Ge s 86% |
| Ti5Ge4 | 24.8 ± 0.2 | 25.0 | 12300 | Ge d 100% |

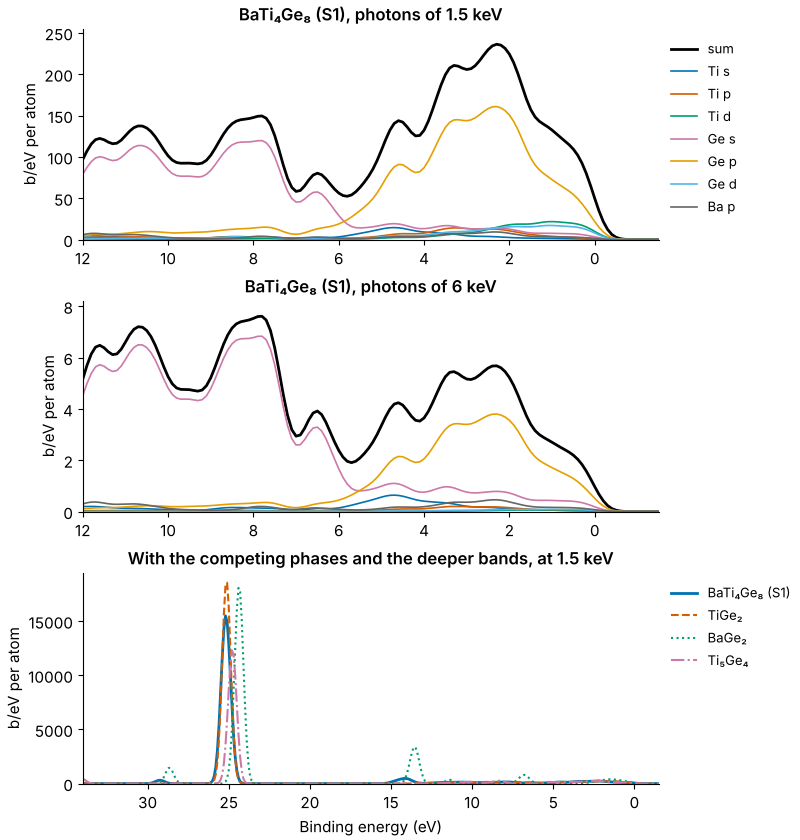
The valence photoemission of BaTi4Ge8 (S1) in r²SCAN without spin–orbit coupling, by orbital at two photon energies, and beside its competing phases. Each crystal's energies are counted from its own valence top, or Fermi level if it has no gap, and lines are drawn 0.6 eV wide. The first two panels are scaled to the upper band, so a deeper peak may run off them.

## Wall times

Each is the whole time from the start to the converged result. Like runs can differ several times over from one machine to another.

```
VASP, r²SCAN, valence states, BaTi4Ge8 (S1), 26 atoms, 500 eV, 10×5×2 k-points: 14.3 min on 16 virtual CPU cores (Intel(R) Xeon(R) Processor)
VASP, LAK, valence states, BaTi4Ge8 (S1), 26 atoms, 500 eV, 10×5×2 k-points: 28.6 min on 16 virtual CPU cores (Intel(R) Xeon(R) Processor @ 2.80GHz)
VASP, r²SCAN, valence states, TiGe2, 6 atoms, 500 eV, 10×10×9 k-points: 4.8 min on 16 virtual CPU cores (Intel(R) Xeon(R) Processor)
VASP, LAK, valence states, TiGe2, 6 atoms, 500 eV, 10×10×9 k-points: 4.8 min on 16 virtual CPU cores (Intel(R) Xeon(R) Processor @ 2.80GHz)
VASP, r²SCAN, valence states, BaGe2, 24 atoms, 500 eV, 4×3×3 k-points: 6.4 min on 16 virtual CPU cores (AMD EPYC)
VASP, LAK, valence states, BaGe2, 24 atoms, 500 eV, 4×3×3 k-points: 11.6 min on 16 virtual CPU cores (AMD EPYC)
VASP, r²SCAN, valence states, Ti5Ge4, 36 atoms, 500 eV, 6×6×3 k-points: 40.5 min on 16 virtual CPU cores (Intel(R) Xeon(R) Processor @ 2.80GHz)
VASP, LAK, valence states, Ti5Ge4, 36 atoms, 500 eV, 6×6×3 k-points: 25.9 min on 16 virtual CPU cores (Intel(R) Xeon(R) Processor)
```
